# Work function: TlPPo3, polymorph S3

The slabs' levels are VASP's, in r²SCAN+rVV10.

The nominal charges in TlPPo3 are Tl +1, P +5 and Po -2.

## Set-up

The slabs are cut from polymorph S3, as DFT relaxed it. The slabs are those of the surface energies, with the same indices.

As it is calculated here, without spin or U, the crystal is a metal, so it has a work function and no band edges. That is the energy from the Fermi level to the vacuum just outside a face.

## The (001) face

The slab has 40 atoms in 1 repeat of the crystal, and as cut is 13.5 Å thick. No thicker one was run in DFT.

This is VASP's electrostatic energy of an electron, averaged over planes, on the slab's own zero. Each pair is a height above the slab's middle in Å and the energy in eV.

```
−13.45 3.763; −12.95 3.763; −12.45 3.762; −11.95 3.762; −11.45 3.762; −10.95 3.761; −10.45 3.760; −9.95 3.758; −9.45 3.749; −8.95 3.717; −8.45 3.590; −7.95 3.095; −7.45 1.468; −6.95 −1.848; −6.45 −4.860; −5.95 −5.005; −5.45 −2.732; −4.95 −0.173; −4.45 −0.241; −3.95 −3.071; −3.45 −5.618; −2.95 −5.146; −2.45 −2.094; −1.95 0.539; −1.45 0.372; −0.95 −4.600; −0.45 −10.503; 0.05 −10.427; 0.55 −9.313; 1.05 −1.985; 1.55 0.920; 2.05 0.183; 2.55 −2.823; 3.05 −5.360; 3.55 −4.956; 4.05 −1.446; 4.55 1.879; 5.05 1.932; 5.55 −2.419; 6.05 −8.255; 6.55 −9.578; 7.05 −5.308; 7.55 0.776; 8.05 3.484; 8.55 4.217; 9.05 4.405; 9.55 4.452; 10.05 4.464; 10.55 4.467; 11.05 4.468; 11.55 4.468; 12.05 4.468; 12.55 4.469; 13.05 4.469; 13.55 4.469
```

The vacuum level, read 1.5 Å from the cell's edge, is 3.762 eV below the slab and 4.469 above it. It changes by 0.001 eV over the next 0.7 Å inward.

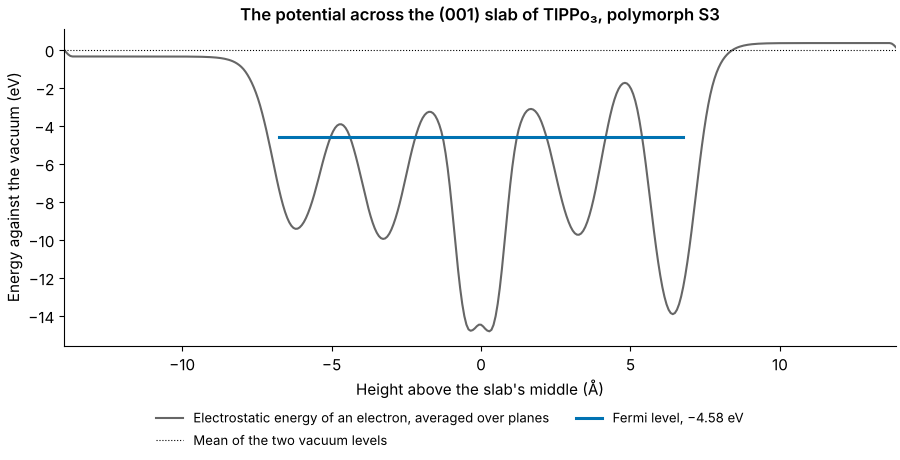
The potential across the (001) slab in r²SCAN+rVV10, with its Fermi level. The step at the cell's edge is the dipole correction.

At each point of the relaxation the driver returned the mean vacuum level and the Fermi level, in eV.

| Point | Vacuum | Fermi level | Difference |
| --- | --- | --- | --- |
| 1 | 4.132 | −0.478 | 4.610 |
| 2 | 4.115 | −0.465 | 4.580 |

```
 E-fermi :  -0.4653     XC(G=0):  -6.0539     alpha+bet : -4.3267
```

The slab's Fermi level is −0.465 eV, so its work function is 4.23 and 4.93 eV below and above.

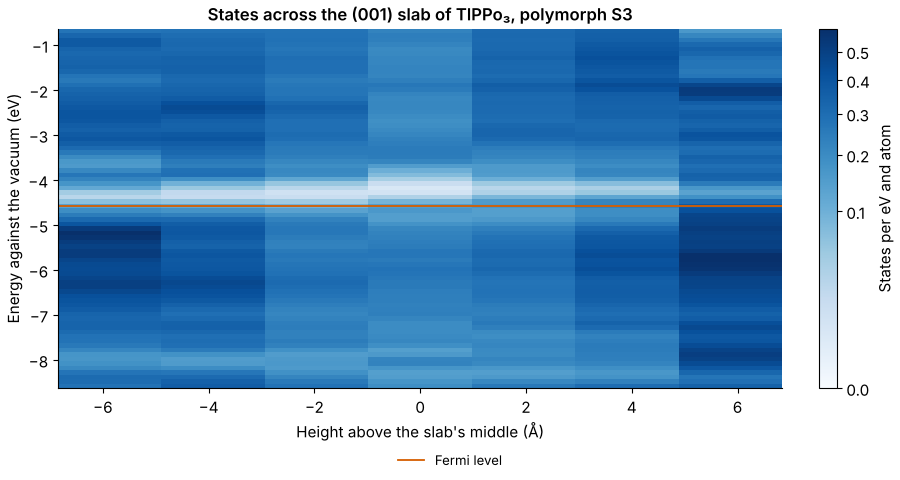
The density of states in slices across the (001) slab in r²SCAN+rVV10, counting only what lies within the atoms' spheres, with each atom shared between its two nearest slices. It comes from a 8×4×1 mesh with each level broadened by a Gaussian of 0.1 eV, so edges are blurred and a wide band can show false dips. The colour scale is stretched at its low end, so that faint states show.

## The (010) face

The slab has 40 atoms in 1 repeat of the crystal, and as cut is 11.4 Å thick. No thicker one was run in DFT.

This is VASP's electrostatic energy of an electron, averaged over planes, on the slab's own zero. Each pair is a height above the slab's middle in Å and the energy in eV.

```
−12.38 4.081; −11.88 4.081; −11.38 4.081; −10.88 4.081; −10.38 4.080; −9.88 4.080; −9.38 4.080; −8.88 4.079; −8.38 4.074; −7.88 4.053; −7.38 3.964; −6.88 3.592; −6.38 2.146; −5.88 −2.520; −5.38 −6.660; −4.88 −8.653; −4.38 −9.274; −3.88 −3.876; −3.38 0.225; −2.88 0.774; −2.38 −2.037; −1.88 −5.599; −1.38 −6.451; −0.88 −3.906; −0.38 −0.220; 0.12 1.076; 0.62 −1.853; 1.12 −6.397; 1.62 −8.779; 2.12 −9.886; 2.62 −4.781; 3.12 −0.754; 3.62 0.058; 4.12 −2.212; 4.62 −4.542; 5.12 −4.339; 5.62 −1.501; 6.12 1.182; 6.62 2.452; 7.12 2.866; 7.62 2.974; 8.12 3.002; 8.62 3.010; 9.12 3.012; 9.62 3.012; 10.12 3.012; 10.62 3.012; 11.12 3.012; 11.62 3.012; 12.12 3.012; 12.62 3.020
```

The vacuum level, read 1.5 Å from the cell's edge, is 4.081 eV below the slab and 3.012 above it. It changes by 0.000 eV over the next 0.7 Å inward.

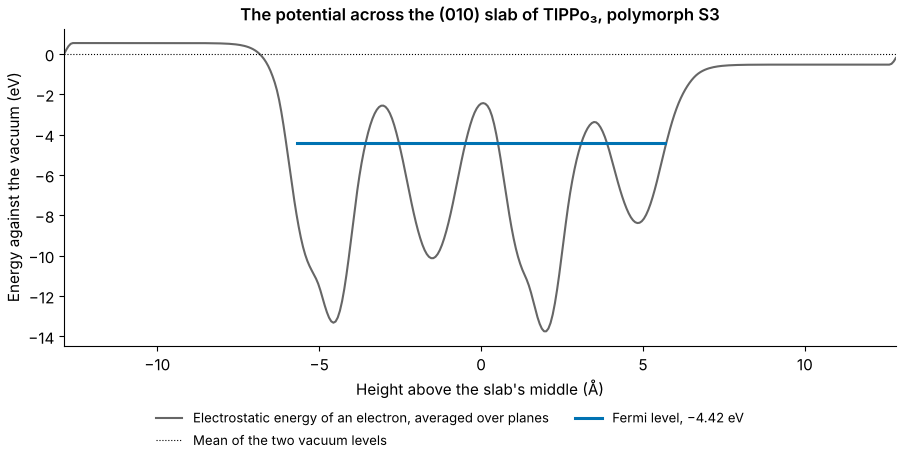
The potential across the (010) slab in r²SCAN+rVV10, with its Fermi level. The step at the cell's edge is the dipole correction.

At each point of the relaxation the driver returned the mean vacuum level and the Fermi level, in eV.

| Point | Vacuum | Fermi level | Difference |
| --- | --- | --- | --- |
| 1 | 3.539 | −0.874 | 4.413 |
| 2 | 3.546 | −0.863 | 4.409 |
| 3 | 3.546 | −0.875 | 4.421 |

```
 E-fermi :  -0.8748     XC(G=0):  -5.3466     alpha+bet : -3.7725
```

The slab's Fermi level is −0.875 eV, so its work function is 4.96 and 3.89 eV below and above.

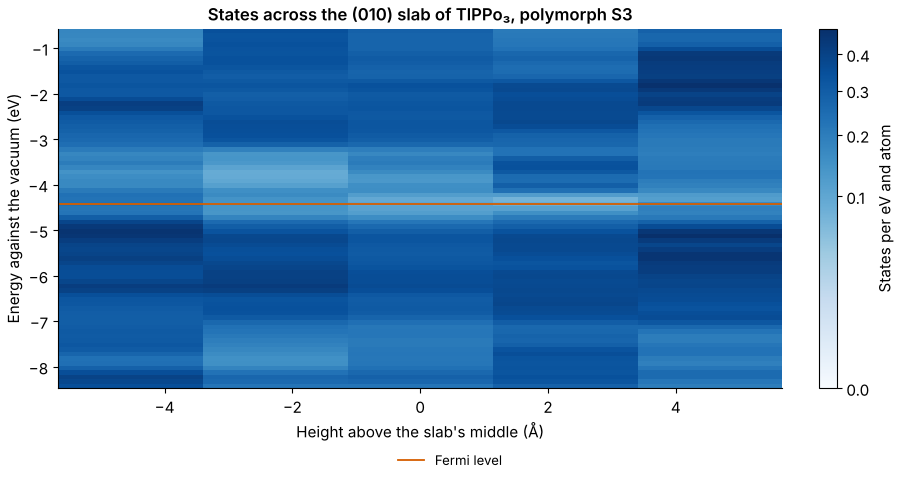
The density of states in slices across the (010) slab in r²SCAN+rVV10, counting only what lies within the atoms' spheres, with each atom shared between its two nearest slices. It comes from a 8×3×1 mesh with each level broadened by a Gaussian of 0.1 eV, so edges are blurred and a wide band can show false dips. The colour scale is stretched at its low end, so that faint states show.

## The (0 1 −1) face

The slab has 80 atoms in 2 repeats of the crystal, and as cut is 20.8 Å thick. No thicker one was run in DFT.

This is VASP's electrostatic energy of an electron, averaged over planes, on the slab's own zero. Each pair is a height above the slab's middle in Å and the energy in eV.

```
−17.09 4.032; −16.59 4.032; −16.09 4.032; −15.59 4.032; −15.09 4.032; −14.59 4.032; −14.09 4.032; −13.59 4.030; −13.09 4.021; −12.59 3.987; −12.09 3.863; −11.59 3.408; −11.09 2.416; −10.59 1.201; −10.09 −0.314; −9.59 −1.653; −9.09 −2.776; −8.59 −3.328; −8.09 −3.018; −7.59 −2.535; −7.09 −2.468; −6.59 −4.384; −6.09 −5.580; −5.59 −2.687; −5.09 −1.492; −4.59 −1.615; −4.09 −2.228; −3.59 −2.791; −3.09 −2.957; −2.59 −2.121; −2.09 −1.597; −1.59 −1.954; −1.09 −4.378; −0.59 −5.334; −0.09 −2.144; 0.41 −1.293; 0.91 −2.009; 1.41 −2.392; 1.91 −2.750; 2.41 −2.860; 2.91 −2.498; 3.41 −2.253; 3.91 −3.232; 4.41 −5.713; 4.91 −4.136; 5.41 −1.855; 5.91 −1.275; 6.41 −1.241; 6.91 −1.975; 7.41 −2.973; 7.91 −2.610; 8.41 −1.571; 8.91 −1.356; 9.41 −2.671; 9.91 −5.213; 10.41 −2.036; 10.91 2.364; 11.41 3.874; 11.91 4.262; 12.41 4.355; 12.91 4.377; 13.41 4.382; 13.91 4.383; 14.41 4.383; 14.91 4.383; 15.41 4.383; 15.91 4.383; 16.41 4.383; 16.91 4.383
```

The vacuum level, read 1.5 Å from the cell's edge, is 4.032 eV below the slab and 4.383 above it. It changes by 0.000 eV over the next 0.7 Å inward.

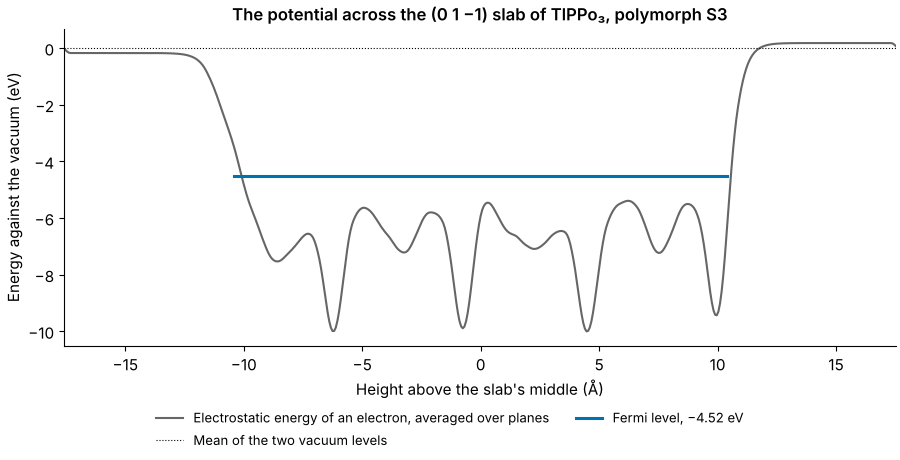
The potential across the (0 1 −1) slab in r²SCAN+rVV10, with its Fermi level. The step at the cell's edge is the dipole correction.

At each point of the relaxation the driver returned the mean vacuum level and the Fermi level, in eV.

| Point | Vacuum | Fermi level | Difference |
| --- | --- | --- | --- |
| 1 | 4.185 | −0.280 | 4.465 |
| 2 | 4.207 | −0.316 | 4.523 |

```
 E-fermi :  -0.3161     XC(G=0):  -6.3135     alpha+bet : -4.5009
```

The slab's Fermi level is −0.316 eV, so its work function is 4.35 and 4.70 eV below and above.

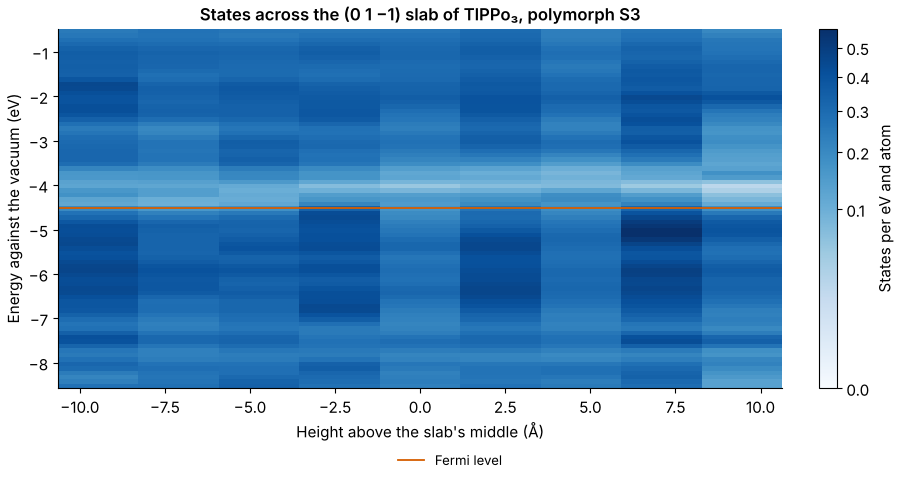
The density of states in slices across the (0 1 −1) slab in r²SCAN+rVV10, counting only what lies within the atoms' spheres, with each atom shared between its two nearest slices. It comes from a 5×2×1 mesh with each level broadened by a Gaussian of 0.1 eV, so edges are blurred and a wide band can show false dips. The colour scale is stretched at its low end, so that faint states show.

## Result and limits

In r²SCAN+rVV10 the work function is 4.23 and 4.93 eV on the two sides of (001), 4.96 and 3.89 eV on the two sides of (010) and 4.35 and 4.70 eV on the two sides of (0 1 −1). The faces are clean and in vacuum. Water, adsorbates or another termination add dipoles, which would move these levels. Spin–orbit coupling is left out.
